# The orderings of BaCaPb4Br2O5 on framework F2

The nominal charges in BaCaPb4Br2O5 are Ba +2, Ca +2, Pb +2, Br -1 and O -2. This lists ways in which its elements can be arranged on one framework, each relaxed, atoms and cell together. These energies come from a learned interatomic potential, not from DFT, and are for static structures at zero pressure.

Framework F2 was taken from state S5. In its cell of 52 atoms, Ba and Pb share sites, which gives 4845 arrangements. With the shared sites taken as alike it has space group P-1, and 2 symmetry operations map the cell on itself. 467 distinct ones were relaxed. A lattice cluster expansion proposed most of them, by importance sampling, but every energy is the potential's own. In 375 the atoms left the framework as they relaxed.

The mean cell, in Å and degrees: a 5.986, b 13.081, c 16.957, α 103.3, β 96.4, γ 90.4
Its other atoms, in fractional coordinates:
Ca 0.233 0.399 0.235
Ca 0.587 0.092 0.753
Ca 0.422 0.910 0.245
Ca 0.758 0.601 0.764
Br 0.308 0.686 0.108
Br 0.734 0.819 0.896
Br 0.668 0.719 0.623
Br 0.390 0.760 0.360
Br 0.219 0.181 0.085
Br 0.679 0.323 0.913
Br 0.667 0.239 0.654
Br 0.355 0.271 0.374
O 0.980 0.445 0.137
O 0.783 0.829 0.244
O 0.892 0.064 0.845
O 0.480 0.431 0.146
O 0.399 0.050 0.855
O 0.111 0.693 0.764
O 0.849 0.998 0.669
O 0.065 0.518 0.333
O 0.351 0.970 0.656
O 0.554 0.490 0.323
O 0.115 0.940 0.154
O 0.886 0.305 0.250
O 0.988 0.553 0.869
O 0.594 0.960 0.138
O 0.488 0.567 0.851
O 0.231 0.176 0.743
O 0.951 0.486 0.671
O 0.176 0.999 0.336
O 0.450 0.503 0.676
O 0.664 0.024 0.346
The shared sites:
1 0.732 0.296 0.117
2 0.167 0.195 0.871
3 0.217 0.448 0.042
4 0.694 0.051 0.946
5 0.745 0.571 0.226
6 0.593 0.915 0.574
7 0.103 0.927 0.766
8 0.360 0.571 0.416
9 0.103 0.092 0.624
10 0.841 0.399 0.368
11 0.826 0.812 0.115
12 0.236 0.695 0.890
13 0.297 0.950 0.054
14 0.737 0.557 0.950
15 0.906 0.079 0.246
16 0.660 0.414 0.586
17 0.242 0.431 0.758
18 0.428 0.083 0.428
19 0.172 0.617 0.636
20 0.913 0.896 0.373

Each line gives the elements on the shared sites in that order, the space group before relaxing if it isn't P1, the number of arrangements that symmetry makes the same as this one, the relaxed volume in Å³/atom, and the energy in meV per atom above the lowest state of BaCaPb4Br2O5 that the search found. These are the 100 lowest of the 467, in no order.

Pb Ba Pb Pb Ba Pb Pb Pb Pb Pb Pb Ba Pb Pb Ba Pb Pb Pb Pb Pb, ×2, 23.50, +62.3, left the framework
Pb Pb Pb Pb Ba Pb Pb Pb Pb Pb Pb Pb Pb Pb Ba Pb Ba Pb Pb Ba, ×2, 24.21, +48.3
Pb Pb Pb Pb Ba Ba Pb Pb Pb Pb Pb Pb Pb Pb Pb Pb Ba Ba Pb Pb, P-1, ×1, 23.72, +46.8, left the framework
Pb Pb Pb Pb Pb Ba Pb Ba Pb Pb Pb Pb Pb Pb Ba Pb Pb Ba Pb Pb, ×2, 23.77, +68.3, left the framework
Pb Pb Ba Ba Pb Pb Pb Pb Pb Pb Pb Ba Pb Pb Ba Pb Pb Pb Pb Pb, ×2, 23.66, +61.5, left the framework
Pb Pb Pb Pb Ba Pb Ba Pb Pb Pb Pb Pb Pb Pb Pb Ba Ba Pb Pb Pb, ×2, 22.82, +33.6, left the framework
Pb Pb Pb Pb Ba Ba Ba Pb Pb Pb Pb Pb Pb Pb Pb Ba Pb Pb Pb Pb, ×2, 23.62, +57.7, left the framework
Pb Pb Pb Pb Ba Pb Pb Pb Pb Pb Ba Pb Pb Pb Ba Ba Pb Pb Pb Pb, ×2, 23.27, +60.0, left the framework
Ba Pb Pb Pb Ba Pb Pb Pb Pb Pb Pb Pb Pb Pb Ba Pb Ba Pb Pb Pb, ×2, 24.39, +47.6
Pb Pb Pb Pb Ba Ba Pb Pb Pb Pb Pb Ba Pb Pb Pb Pb Ba Pb Pb Pb, ×2, 23.33, +61.9, left the framework
Pb Ba Pb Pb Pb Pb Ba Pb Pb Pb Pb Pb Pb Pb Ba Pb Pb Ba Pb Pb, ×2, 23.28, +68.8, left the framework
Pb Pb Pb Pb Pb Pb Ba Ba Pb Pb Pb Pb Pb Pb Ba Pb Pb Ba Pb Pb, ×2, 23.55, +59.2, left the framework
Pb Pb Pb Pb Ba Pb Ba Pb Pb Pb Pb Pb Pb Pb Pb Pb Ba Ba Pb Pb, ×2, 22.91, +27.7, left the framework
Ba Pb Pb Pb Pb Pb Ba Pb Pb Pb Pb Pb Pb Pb Ba Pb Ba Pb Pb Pb, ×2, 24.42, +44.2
Pb Pb Pb Pb Pb Ba Ba Pb Pb Pb Pb Ba Pb Pb Pb Pb Ba Pb Pb Pb, ×2, 23.04, +66.7, left the framework
Pb Pb Pb Pb Pb Pb Pb Ba Pb Pb Pb Pb Pb Ba Ba Ba Pb Pb Pb Pb, ×2, 23.64, +70.2, left the framework
Pb Pb Pb Pb Ba Pb Ba Pb Pb Pb Pb Pb Pb Pb Pb Pb Ba Pb Ba Pb, ×2, 24.23, +47.7
Pb Pb Pb Pb Ba Ba Ba Pb Pb Pb Pb Pb Pb Pb Pb Pb Pb Pb Ba Pb, ×2, 23.15, +63.9, left the framework
Ba Pb Pb Pb Ba Pb Ba Pb Pb Pb Pb Pb Pb Pb Ba Pb Pb Pb Pb Pb, ×2, 24.60, +47.1
Pb Pb Pb Pb Ba Pb Pb Pb Pb Pb Pb Pb Pb Pb Ba Ba Ba Pb Pb Pb, ×2, 22.79, +35.7, left the framework
Pb Pb Pb Pb Ba Pb Ba Pb Pb Pb Pb Pb Pb Pb Ba Pb Pb Pb Ba Pb, ×2, 24.13, +43.0
Pb Pb Pb Pb Pb Pb Ba Pb Pb Ba Pb Pb Pb Pb Pb Pb Ba Ba Pb Pb, ×2, 23.12, +56.0, left the framework
Pb Pb Pb Pb Pb Ba Ba Pb Pb Pb Pb Pb Pb Pb Ba Pb Pb Ba Pb Pb, P-1, ×1, 23.23, +62.8, left the framework
Pb Pb Pb Pb Ba Pb Ba Ba Pb Pb Pb Pb Pb Pb Pb Pb Pb Ba Pb Pb, ×2, 23.63, +57.7, left the framework
Pb Ba Pb Pb Pb Pb Ba Pb Pb Pb Pb Pb Pb Pb Pb Pb Ba Ba Pb Pb, ×2, 23.47, +60.6, left the framework
Pb Pb Pb Pb Pb Ba Ba Ba Pb Pb Pb Pb Pb Pb Pb Pb Pb Ba Pb Pb, ×2, 23.71, +70.4, left the framework
Pb Pb Pb Pb Pb Pb Ba Ba Pb Pb Pb Pb Pb Pb Pb Pb Ba Ba Pb Pb, ×2, 23.61, +50.3, left the framework
Pb Pb Pb Pb Ba Pb Ba Pb Pb Pb Pb Pb Pb Pb Ba Pb Pb Ba Pb Pb, ×2, 22.85, +33.6, left the framework
Ba Pb Pb Pb Pb Ba Ba Pb Pb Pb Pb Pb Pb Pb Pb Pb Ba Pb Pb Pb, ×2, 23.02, +58.9, left the framework
Pb Pb Pb Pb Pb Pb Ba Ba Pb Pb Pb Pb Pb Pb Ba Pb Pb Pb Pb Ba, ×2, 23.15, +60.7, left the framework
Pb Pb Pb Pb Ba Pb Ba Pb Pb Pb Pb Pb Pb Pb Pb Pb Ba Pb Pb Ba, ×2, 24.16, +43.5
Pb Pb Pb Pb Ba Pb Pb Pb Pb Pb Pb Pb Pb Ba Ba Ba Pb Pb Pb Pb, ×2, 23.14, +59.2, left the framework
Pb Pb Pb Pb Ba Pb Ba Pb Pb Pb Pb Pb Ba Pb Pb Pb Pb Ba Pb Pb, ×2, 23.18, +57.0, left the framework
Pb Pb Pb Pb Pb Pb Ba Ba Pb Pb Pb Pb Pb Pb Pb Ba Ba Pb Pb Pb, ×2, 23.60, +52.9, left the framework
Pb Pb Pb Pb Ba Pb Pb Pb Pb Pb Pb Ba Pb Pb Ba Pb Ba Pb Pb Pb, ×2, 24.34, +47.8
Pb Pb Pb Pb Ba Pb Ba Pb Pb Pb Ba Ba Pb Pb Pb Pb Pb Pb Pb Pb, ×2, 23.39, +60.2, left the framework
Pb Pb Pb Pb Pb Ba Pb Pb Pb Pb Pb Pb Pb Pb Ba Pb Ba Ba Pb Pb, ×2, 23.62, +54.0, left the framework
Ba Pb Pb Pb Pb Pb Pb Ba Pb Pb Pb Pb Pb Pb Ba Pb Ba Pb Pb Pb, ×2, 23.42, +60.7, left the framework
Pb Pb Pb Pb Pb Pb Ba Pb Pb Pb Pb Pb Pb Pb Ba Ba Ba Pb Pb Pb, ×2, 22.80, +34.8, left the framework
Pb Pb Pb Pb Pb Ba Pb Pb Pb Pb Pb Pb Pb Pb Ba Pb Ba Pb Ba Pb, ×2, 23.23, +58.6, left the framework
Pb Pb Pb Pb Ba Pb Pb Pb Pb Pb Pb Pb Pb Ba Ba Pb Pb Pb Ba Pb, ×2, 23.40, +62.6, left the framework
Ba Pb Pb Pb Pb Pb Pb Pb Pb Pb Pb Pb Ba Pb Ba Pb Ba Pb Pb Pb, ×2, 23.54, +66.9, left the framework
Ba Pb Pb Pb Ba Pb Pb Ba Pb Pb Pb Pb Pb Pb Ba Pb Pb Pb Pb Pb, ×2, 23.31, +68.1, left the framework
Pb Pb Pb Pb Ba Pb Ba Pb Pb Pb Ba Pb Pb Pb Pb Pb Pb Ba Pb Pb, ×2, 23.41, +61.0, left the framework
Pb Pb Pb Pb Ba Pb Ba Ba Pb Pb Pb Pb Ba Pb Pb Pb Pb Pb Pb Pb, ×2, 23.27, +66.2, left the framework
Pb Pb Pb Pb Ba Pb Pb Ba Pb Pb Ba Pb Pb Pb Pb Pb Ba Pb Pb Pb, ×2, 23.31, +65.6, left the framework
Ba Pb Pb Pb Pb Pb Ba Pb Pb Pb Pb Ba Pb Pb Ba Pb Pb Pb Pb Pb, P-1, ×1, 22.74, +51.0, left the framework
Pb Pb Ba Pb Pb Pb Ba Pb Pb Pb Ba Pb Pb Pb Pb Pb Ba Pb Pb Pb, ×2, 23.61, +59.1, left the framework
Pb Pb Pb Ba Pb Pb Pb Ba Pb Pb Pb Pb Pb Pb Ba Pb Ba Pb Pb Pb, ×2, 23.08, +51.8, left the framework
Pb Pb Pb Pb Pb Pb Pb Ba Pb Pb Pb Pb Pb Pb Ba Ba Pb Ba Pb Pb, ×2, 23.84, +69.7, left the framework
Pb Pb Ba Pb Ba Pb Pb Pb Pb Pb Pb Pb Pb Pb Ba Pb Ba Pb Pb Pb, ×2, 24.37, +47.9
Pb Pb Pb Pb Ba Ba Ba Pb Pb Pb Pb Pb Pb Pb Pb Pb Ba Pb Pb Pb, ×2, 22.79, +34.8, left the framework
Pb Pb Pb Pb Pb Pb Ba Ba Pb Pb Pb Pb Pb Pb Ba Pb Ba Pb Pb Pb, ×2, 22.88, +27.8, left the framework
Pb Pb Pb Pb Pb Pb Ba Ba Pb Pb Pb Pb Ba Pb Pb Pb Ba Pb Pb Pb, ×2, 23.41, +57.9, left the framework
Pb Pb Pb Pb Pb Pb Ba Ba Pb Ba Pb Pb Pb Pb Pb Pb Ba Pb Pb Pb, ×2, 23.34, +59.5, left the framework
Pb Pb Pb Pb Ba Pb Ba Pb Pb Ba Pb Pb Pb Pb Ba Pb Pb Pb Pb Pb, ×2, 24.18, +47.9
Pb Pb Ba Pb Pb Pb Pb Pb Pb Pb Pb Pb Pb Ba Ba Pb Ba Pb Pb Pb, ×2, 24.57, +67.6
Pb Pb Ba Pb Pb Pb Ba Pb Pb Pb Pb Pb Pb Pb Ba Pb Ba Pb Pb Pb, ×2, 24.26, +41.0
Pb Pb Pb Pb Ba Ba Pb Ba Pb Pb Pb Pb Pb Pb Ba Pb Pb Pb Pb Pb, ×2, 23.72, +56.5, left the framework
Pb Pb Pb Pb Pb Pb Ba Pb Pb Pb Ba Pb Pb Pb Ba Pb Ba Pb Pb Pb, ×2, 24.52, +47.7
Pb Pb Pb Pb Pb Ba Pb Pb Pb Pb Pb Pb Ba Pb Ba Pb Ba Pb Pb Pb, ×2, 23.23, +57.2, left the framework
Pb Ba Pb Ba Pb Pb Pb Pb Pb Pb Ba Pb Pb Pb Pb Pb Ba Pb Pb Pb, ×2, 23.59, +61.3, left the framework
Pb Pb Pb Pb Pb Pb Pb Ba Pb Pb Pb Pb Pb Ba Ba Pb Ba Pb Pb Pb, ×2, 23.21, +57.2, left the framework
Pb Ba Pb Pb Ba Pb Ba Pb Pb Pb Ba Pb Pb Pb Pb Pb Pb Pb Pb Pb, ×2, 23.58, +70.4, left the framework
Pb Pb Pb Ba Ba Pb Ba Pb Pb Pb Pb Pb Pb Pb Pb Pb Ba Pb Pb Pb, ×2, 24.41, +46.5
Pb Pb Pb Pb Ba Ba Pb Pb Pb Pb Pb Pb Pb Pb Pb Pb Pb Ba Ba Pb, ×2, 24.11, +66.0, left the framework
Pb Ba Pb Ba Ba Pb Pb Pb Pb Pb Ba Pb Pb Pb Pb Pb Pb Pb Pb Pb, ×2, 23.46, +63.2, left the framework
Pb Pb Pb Pb Ba Pb Ba Pb Pb Pb Ba Pb Pb Pb Ba Pb Pb Pb Pb Pb, ×2, 24.46, +47.6
Pb Pb Pb Pb Ba Pb Ba Pb Pb Pb Pb Pb Pb Pb Pb Ba Pb Pb Ba Pb, ×2, 23.49, +60.2, left the framework
Pb Pb Ba Ba Ba Pb Pb Pb Pb Pb Pb Pb Pb Ba Pb Pb Pb Pb Pb Pb, ×2, 23.67, +61.6, left the framework
Pb Pb Pb Pb Ba Pb Ba Pb Ba Pb Pb Pb Pb Pb Ba Pb Pb Pb Pb Pb, ×2, 24.12, +47.5
Pb Pb Pb Pb Ba Pb Ba Pb Pb Pb Ba Pb Pb Pb Pb Pb Ba Pb Pb Pb, ×2, 24.30, +44.2
Pb Pb Ba Pb Ba Ba Ba Pb Pb Pb Pb Pb Pb Pb Pb Pb Pb Pb Pb Pb, ×2, 22.90, +68.0, left the framework
Pb Pb Pb Pb Pb Pb Pb Pb Pb Pb Pb Ba Pb Pb Ba Pb Ba Ba Pb Pb, ×2, 23.26, +67.6, left the framework
Pb Pb Pb Ba Pb Pb Ba Pb Pb Pb Pb Pb Pb Pb Ba Pb Ba Pb Pb Pb, ×2, 24.36, +47.5
Pb Pb Pb Pb Ba Pb Pb Ba Pb Pb Pb Pb Pb Ba Pb Pb Ba Pb Pb Pb, ×2, 23.02, +67.8, left the framework
Pb Ba Ba Pb Pb Pb Ba Pb Pb Pb Pb Pb Pb Pb Ba Pb Pb Pb Pb Pb, ×2, 24.25, +68.7, left the framework
Pb Pb Pb Pb Ba Pb Pb Ba Pb Pb Pb Pb Ba Pb Ba Pb Pb Pb Pb Pb, ×2, 23.04, +69.1, left the framework
Pb Pb Pb Ba Ba Pb Ba Pb Pb Ba Pb Pb Pb Pb Pb Pb Pb Pb Pb Pb, ×2, 23.07, +69.9, left the framework
Pb Pb Pb Pb Pb Pb Ba Pb Ba Pb Pb Pb Pb Pb Ba Pb Ba Pb Pb Pb, ×2, 24.14, +47.5
Pb Pb Pb Pb Ba Pb Ba Pb Pb Pb Pb Pb Pb Pb Pb Ba Pb Pb Pb Ba, ×2, 23.27, +52.9, left the framework
Pb Pb Pb Pb Ba Pb Pb Pb Pb Pb Pb Pb Pb Ba Ba Pb Ba Pb Pb Pb, ×2, 24.42, +48.8
Pb Pb Pb Pb Pb Pb Pb Pb Pb Pb Pb Ba Pb Pb Ba Pb Ba Pb Ba Pb, ×2, 23.69, +70.1, left the framework
Pb Pb Pb Ba Ba Pb Ba Pb Pb Pb Pb Pb Pb Pb Ba Pb Pb Pb Pb Pb, ×2, 24.41, +48.7
Pb Pb Pb Pb Ba Pb Ba Pb Pb Pb Pb Pb Pb Pb Ba Pb Ba Pb Pb Pb, P-1, ×1, 24.12, +13.8
Pb Pb Ba Pb Ba Ba Pb Pb Pb Pb Pb Pb Pb Pb Pb Pb Ba Pb Pb Pb, ×2, 23.12, +60.8, left the framework
Pb Pb Pb Pb Ba Ba Ba Pb Pb Pb Pb Pb Pb Pb Ba Pb Pb Pb Pb Pb, ×2, 22.76, +35.7, left the framework
Pb Pb Pb Pb Ba Pb Pb Pb Ba Pb Pb Pb Ba Pb Pb Pb Ba Pb Pb Pb, ×2, 24.23, +68.4
Pb Pb Pb Ba Ba Pb Pb Pb Pb Pb Pb Pb Pb Ba Ba Pb Pb Pb Pb Pb, ×2, 23.80, +50.2, left the framework
Pb Pb Pb Pb Ba Pb Ba Pb Pb Pb Pb Pb Ba Pb Pb Pb Ba Pb Pb Pb, ×2, 24.31, +41.0
Pb Pb Pb Pb Pb Pb Ba Pb Pb Pb Pb Pb Pb Ba Ba Pb Ba Pb Pb Pb, ×2, 24.36, +46.3
Pb Pb Pb Pb Ba Pb Ba Pb Pb Ba Pb Pb Pb Pb Pb Pb Ba Pb Pb Pb, ×2, 24.27, +47.4
Pb Pb Ba Ba Pb Pb Ba Pb Pb Pb Pb Pb Pb Pb Pb Pb Ba Pb Pb Pb, ×2, 24.10, +61.3, left the framework
Ba Pb Pb Pb Ba Pb Pb Pb Pb Pb Pb Pb Pb Pb Pb Ba Ba Pb Pb Pb, ×2, 23.19, +68.3, left the framework
Pb Pb Ba Pb Pb Pb Ba Pb Pb Pb Ba Pb Pb Pb Ba Pb Pb Pb Pb Pb, ×2, 24.18, +67.9
Pb Pb Pb Pb Ba Ba Ba Ba Pb Pb Pb Pb Pb Pb Pb Pb Pb Pb Pb Pb, ×2, 23.46, +70.3, left the framework
Pb Pb Pb Pb Pb Pb Pb Ba Pb Pb Pb Pb Pb Pb Pb Ba Ba Ba Pb Pb, ×2, 23.72, +70.4, left the framework
Pb Pb Pb Ba Ba Ba Pb Pb Pb Pb Pb Pb Pb Pb Ba Pb Pb Pb Pb Pb, ×2, 23.08, +59.6, left the framework
Pb Ba Pb Pb Ba Pb Ba Pb Pb Pb Pb Pb Pb Pb Pb Pb Ba Pb Pb Pb, ×2, 24.65, +47.6
Pb Pb Pb Ba Ba Pb Pb Pb Pb Pb Pb Pb Ba Pb Pb Pb Ba Pb Pb Pb, P-1, ×1, 24.25, +44.8, left the framework

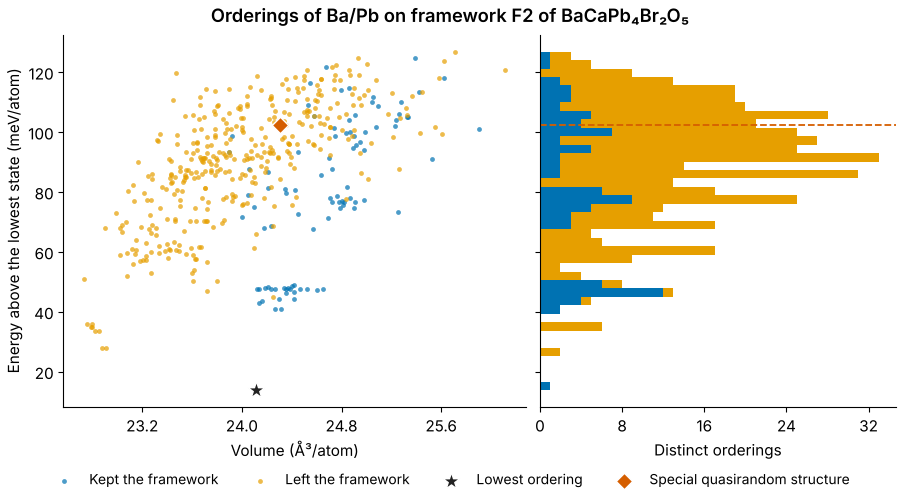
A sample of 467 orderings of Ba/Pb in the 52-atom cell of framework F2, weighted towards low energies, lies from +13.8 to +126.9 meV/atom once relaxed. The special quasirandom structure lies at +102.3. In 375 the atoms left the framework.
